# Isotope shifts of the vibrations: Ti2Si3Se9O, polymorph F1

The nominal charges in Ti2Si3Se9O are Ti +4, Si +4, Se -2 and O -2.

The state of this polymorph that was run is F1-1.

The modes are from r²SCAN+rVV10, in our DFT code. The log of the vibrations tells of the occupations.

Changing an isotope changes the masses and leaves the force constants alone, so the shifts show which atoms each line belongs to. The dynamical matrix was built again from the force constants that were calculated for the vibrations at Γ, with each of the elements below in turn given another mass, and modes were paired by the overlap of their eigenvectors. A star marks a pair whose squared overlap is under 0.7, where the new mass mixes neighbouring modes and the shift means little. The masses are physical constants.

| Element | Usual mass (amu) | Substituted mass (amu) |
| --- | --- | --- |
| O | 15.999 | 17.999 |
| Si | 28.085 | 29.974 |
| Ti | 47.867 | 49.945 |
| Se | 78.971 | 81.917 |

| cm⁻¹ | Symmetry | O's share (%), and shift with ¹⁸O (cm⁻¹) | Si's share (%), and shift with ³⁰Si (cm⁻¹) | Ti's share (%), and shift with ⁵⁰Ti (cm⁻¹) | Se's share (%), and shift with ⁸²Se (cm⁻¹) |
| --- | --- | --- | --- | --- | --- |
| 16.3 | A″ | 2, -0.02 | 7, -0.04 | 14, -0.05 | 77, -0.23 |
| 17.7 | A′ | 4, -0.05 | 11, -0.07 | 8, -0.03 | 77, -0.25 |
| 20.2 | A′ | 2, -0.02 | 8, -0.05 | 13, -0.05 | 78, -0.29 |
| 22.3 | A″ | 5, -0.07 | 15, -0.11 | 4, -0.02 | 76, -0.31 |
| 35.4 | A″ | 1, -0.02 | 7, -0.09 | 5, -0.04 | 87, -0.56 |
| 38.9 | A′ | 1, -0.03 | 6, -0.08 | 11, -0.10 | 81, -0.58 |
| 41.0 | A′ | 1, -0.03 | 11, -0.15 | 4, -0.04 | 84, -0.63 |
| 45.7 | A′ | 1, -0.04 | 9, -0.13 | 8, -0.08 | 82, -0.68 |
| 48.1 | A″ | 1, -0.03 | 9, -0.14 | 5, -0.05 | 86, -0.75 |
| 51.6 | A′ | 1, -0.04 | 9, -0.16 | 7, -0.08 | 83, -0.78 |
| 54.5 | A″ | 1, -0.04 | 8, -0.15 | 5, -0.06 | 86, -0.86 |
| 60.6 | A′ | 1, -0.05 | 8, -0.16 | 7, -0.09 | 84, -0.92 |
| 61.4 | A′ | 0, -0.01 | 5, -0.10 | 9, -0.13 | 85, -0.96 |
| 62.1 | A″ | 2, -0.06 | 8, -0.18 | 6, -0.08 | 84, -0.95 |
| 69.7 | A′ | 1, -0.03 | 4, -0.09 | 8, -0.13 | 87, -1.11 |
| 71.9 | A″ | 2, -0.09 | 14, -0.32 | 4, -0.07 | 80, -1.05 |
| 76.6 | A″ | 1, -0.03 | 11, -0.27 | 1, -0.02 | 87, -1.22 |
| 79.1 | A′ | 0, 0.00 | 7, -0.18 | 9, -0.15 | 85, -1.22 |
| 80.5 | A′ | 2, -0.12 | 7, -0.18 | 11, -0.19 | 80, -1.18 |
| 81.9 | A″ | 1, -0.05 | 6, -0.16 | 4, -0.07 | 89, -1.33 |
| 84.0 | A′ | 0, -0.01 | 4, -0.12 | 6, -0.12 | 89, -1.36 |
| 85.6 | A′ | 0, -0.02 | 4, -0.12 | 11, -0.19 | 85, -1.32 |
| 85.8 | A″ | 1, -0.07 | 9, -0.25 | 7, -0.14 | 83, -1.29 |
| 90.7 | A′ | 0, -0.01 | 6, -0.19 | 5, -0.10 | 88, -1.46 |
| 99.0 | A′ | 1, -0.04 | 2, -0.06 | 5, -0.11 | 93, -1.67 |
| 99.1 | A″ | 0, -0.02 | 7, -0.23 | 13, -0.29 | 80, -1.45 |
| 100.5 | A″ | 0, -0.01 | 8, -0.25 | 16, -0.35 | 76, -1.41 |
| 103.0 | A′ | 0, -0.01 | 2, -0.07 | 10, -0.22 | 88, -1.65 |
| 105.7 | A″ | 0, -0.02 | 17, -0.59 | 1, -0.01 | 82, -1.59 |
| 107.5 | A′ | 2, -0.12 | 5, -0.18 | 4, -0.08 | 90, -1.75 |
| 110.5 | A″ | 0, 0.00 | 2, -0.06 | 13, -0.30 | 86, -1.72 |
| 114.4 | A″ | 0, 0.00 | 1, -0.04 | 15, -0.36 | 84, -1.75 |
| 114.8 | A′ | 5, -0.34 | 11, -0.41 | 1, -0.03 | 84, -1.75 |
| 125.2 | A′ | 0, -0.02 | 4, -0.19 | 8, -0.23 | 87, -1.99 |
| 128.5 | A′ | 1, -0.06 | 6, -0.27 | 7, -0.21 | 86, -2.00 |
| 130.9 | A′ | 1, -0.06 | 3, -0.14 | 3, -0.08 | 93, -2.21 |
| 131.5 | A″ | 0, 0.00 | 1, -0.03 | 11, -0.30 | 89, -2.12 |
| 135.3 | A″ | 0, 0.00 | 1, -0.03 | 9, -0.27 | 90, -2.22 |
| 138.0 | A′ | 0, -0.04 | 3, -0.15 | 6, -0.18 | 90, -2.27 |
| 145.1 | A′ | 0, -0.01 | 5, -0.23 | 12, -0.39 | 83, -2.19 |
| 152.8 | A′ | 1, -0.11 | 11, -0.55 | 2, -0.06 | 86, -2.40 |
| 158.3 | A′ | 0, 0.00 | 8, -0.45 | 5, -0.19 | 86, -2.48 |
| 165.4 | A′ | 9, -0.93 | 18, -0.99 | 1, -0.04 | 72, -2.18 |
| 175.3 | A′ | 0, -0.04 | 1, -0.07 | 8, -0.33 | 90, -2.87 |
| 175.9 | A′ | 0, -0.01 | 0, -0.01 | 5, -0.18 | 95, -3.03 |
| 190.5 | A″ | 0, 0.00 | 0, 0.00 | 61, -2.41 | 39, -1.33 |
| 193.4 | A′ | 1, -0.11 | 1, -0.08 | 5, -0.21 | 93, -3.28 |
| 193.5 | A″ | 1, -0.10 | 0, 0.00 | 64, -2.59 | 35, -1.22 |
| 197.3 | A′ | 0, -0.01 | 1, -0.03 | 5, -0.23 | 94, -3.38 |
| 198.6 | A′ | 3, -0.40 | 5, -0.34 | 1, -0.05 | 90, -3.27 |
| 199.2 | A″ | 0, 0.00 | 0, 0.00 | 65, -2.69 | 35, -1.26 |
| 203.9 | A″ | 0, -0.09 | 0, 0.00 | 67, -2.85 | 33, -1.20 |
| 210.7 | A′ | 0, -0.01 | 0, -0.03 | 20, -0.97 | 79, -3.07 |
| 220.1 | A″ | 90, -11.29 | 0, 0.00 | 0, -0.02 | 9, -0.36 |
| 224.0 | A′ | 1, -0.17 | 2, -0.14 | 2, -0.13 | 95, -3.90 |
| 231.0 | A′ | 3, -0.56 | 3, -0.29 | 34, -1.87 | 59, -2.99 |
| 233.1 | A′ | 2, -0.27 | 3, -0.23 | 17, -0.61 | 78, -2.74 |
| 248.3 | A″ | 82, -11.73 | 0, -0.03 | 0, 0.00 | 17, -0.79 |
| 249.0 | A′ | 5, -0.78 | 7, -0.66 | 32, -1.73 | 56, -2.45 |
| 258.5 | A′ | 10, -1.56 | 15, -1.19 | 29, -1.42 | 45, -2.09 |
| 293.7 | A′ | 1, -0.73 | 1, -0.09 | 68, -4.18 | 30, -1.60 |
| 299.6 | A′ | 8, -3.47* | 4, -0.58 | 58, -3.81 | 30, -1.63 |
| 305.9 | A′ | 33, -4.09* | 20, -2.01 | 19, -2.03* | 27, -1.48 |
| 309.6 | A′ | 1, -0.18 | 2, -0.23 | 74, -4.32* | 22, -1.24 |
| 312.3 | A′ | 3, -0.65 | 4, -0.36 | 70, -4.07 | 23, -1.29 |
| 323.7 | A′ | 46, -8.05 | 22, -2.27 | 3, -0.17 | 29, -1.67 |
| 327.3 | A″ | 0, 0.00 | 77, -8.02 | 0, 0.00 | 23, -1.36 |
| 332.1 | A″ | 0, 0.00 | 76, -8.04 | 0, 0.00 | 24, -1.44 |
| 335.7 | A″ | 0, 0.00 | 77, -8.23 | 0, 0.00 | 23, -1.39 |
| 349.1 | A′ | 0, -0.05 | 1, -0.18 | 69, -5.02 | 30, -1.86 |
| 350.4 | A′ | 0, -0.01 | 1, -0.16 | 69, -5.03 | 30, -1.89 |
| 352.0 | A″ | 2, -0.43 | 78, -8.70 | 0, 0.00 | 20, -1.26 |
| 359.0 | A″ | 1, -0.24 | 78, -8.87 | 0, 0.00 | 21, -1.37 |
| 379.9 | A″ | 4, -0.80 | 78, -9.39 | 0, 0.00 | 18, -1.25 |
| 400.1 | A′ | 37, -8.66 | 50, -6.47 | 0, -0.01 | 13, -0.91 |
| 407.5 | A′ | 0, 0.00 | 77, -9.94 | 2, -0.17 | 21, -1.56 |
| 432.3 | A′ | 0, 0.00 | 82, -11.22 | 2, -0.16 | 17, -1.28 |
| 445.6 | A′ | 1, -0.29 | 80, -11.43 | 1, -0.08 | 18, -1.40 |
| 471.1 | A′ | 1, -0.27 | 82, -12.33 | 1, -0.13 | 16, -1.32 |
| 487.0 | A′ | 0, 0.00 | 85, -13.15 | 0, -0.03 | 15, -1.32 |
| 501.4 | A′ | 3, -0.98 | 83, -13.34 | 0, -0.01 | 13, -1.19 |
| 509.5 | A′ | 0, 0.00 | 84, -13.67 | 1, -0.07 | 15, -1.40 |
| 517.7 | A′ | 2, -0.60 | 85, -14.04 | 0, -0.03 | 13, -1.19 |
| 680.1 | A′ | 17, -6.31 | 81, -17.65 | 0, 0.00 | 2, -0.22 |
| 712.8 | A′ | 26, -9.91 | 74, -16.71 | 0, 0.00 | 1, -0.08 |
| 1027.2 | A′ | 75, -43.84 | 25, -7.96 | 0, 0.00 | 0, -0.01 |
| 1063.9 | A′ | 79, -47.63 | 21, -7.00 | 0, 0.00 | 0, 0.00 |

For a small change of mass, or a mode that the element dominates, and unless the mode mixes with a near one of its own symmetry, a shift is close to ω[√(1 − s(1 − m/m′)) − 1], where m and m′ are the two masses and s is the element's share of the kinetic energy. That is exact for a diatomic molecule, and for any mode to first order in the change of mass. For the mode at 1064 cm⁻¹ (A′) with ¹⁸O that is 1063.9 × [√(1 − 0.790 × 0.1111) − 1] = -47.79 cm⁻¹, against -47.63 from the whole matrix. The shifts are harmonic, and leave out the change of volume and the disorder of a mixture of isotopes.

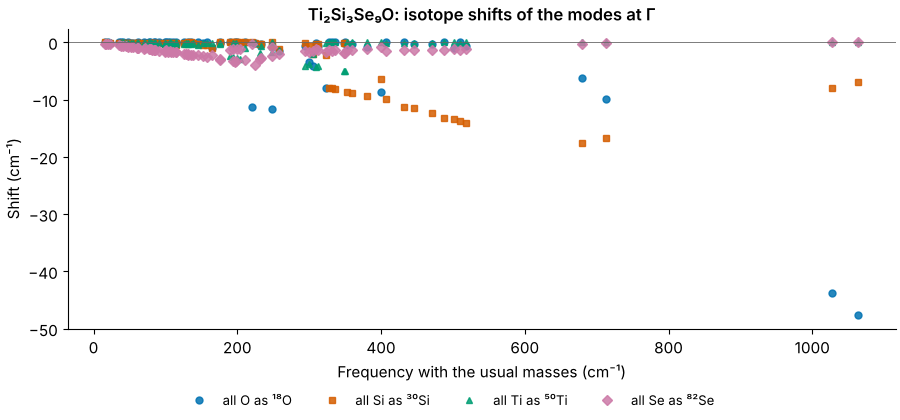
How far each real mode at Γ of polymorph F1 of Ti2Si3Se9O moves when all atoms of one element are given another isotope's mass.
